# The vibrations of CsAlSnAs2

The nominal charges in CsAlSnAs2 are Cs +1, Al +3, Sn +2 and As -3. These are the harmonic vibrations of its low states, in a learned interatomic potential.

## S1, at 0.0 meV/atom

Harmonic phonons, in a supercell of 60 atoms: the mean frequency is 4.67 THz and the highest 11.12 THz.
At Γ, in THz: 0.00 0.00 0.00 0.95 0.99 1.11 1.15 1.18 1.30 1.33 1.42 1.59 1.66 1.69 1.80 1.81 1.82 1.85 1.99 2.15 2.18 2.56 2.61 2.64 2.65 2.81 2.87 2.93 3.05 3.54 3.67 3.77 4.13 4.44 4.81 5.39 5.58 5.68 5.69 5.78 5.82 5.82 5.82 5.93 6.30 6.35 6.54 6.66 8.45 9.01 9.03 9.38 9.91 9.92 9.93 10.04 10.47 10.83 10.86 11.12
At the few wave vectors tested for instability, no mode lies below 0.3i THz.
The zero-point energy is 29.0 meV/atom. The vibrational free energy is -38.9 meV/atom at 300 K and -379.1 at 900 K, with entropies of 4.70 and 7.91 k per atom.

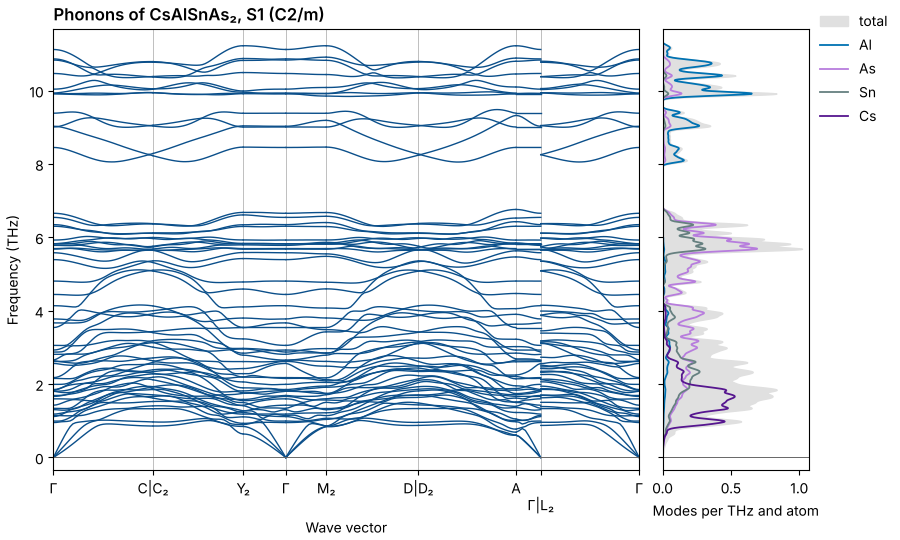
The phonon dispersion of S1, the lowest state, and its density of states by element, from finite displacements in a supercell of 320 atoms in the learned potential, with no splitting of longitudinal and transverse optical modes at Γ. No branch is imaginary. The top tenth of the frequency range, which ends near 11.2 THz, is 83% Al by kinetic energy, and the lowest 15% of the modes are 69% Cs and 16% As.

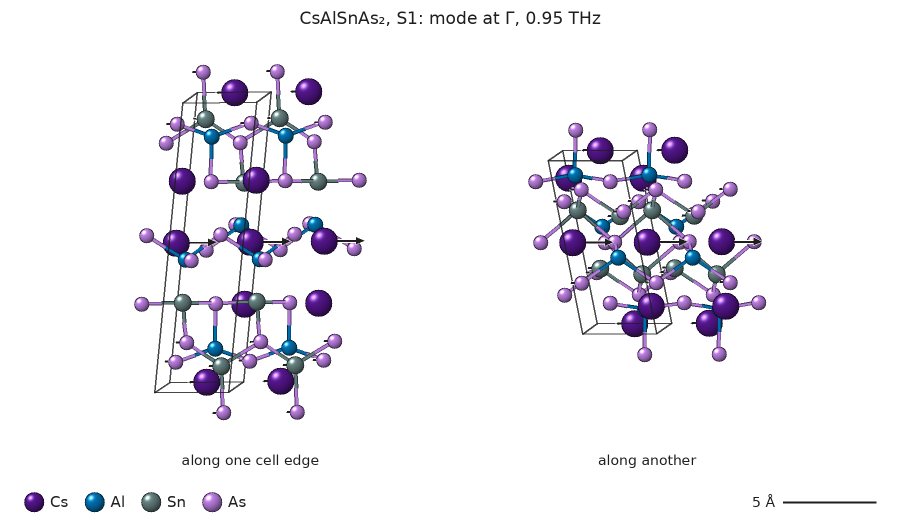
The lowest optical mode at Γ, in S1: 0.95 THz (32 cm⁻¹). By kinetic energy it is 89% Cs. The arrows give the atoms' displacements, much enlarged and seen along two edges of the cell. Those under 15% of the largest are left out.

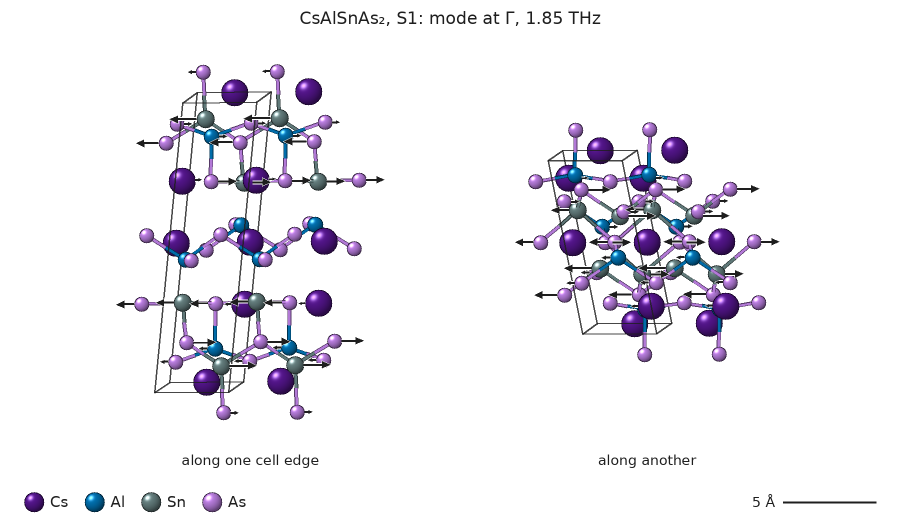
The mode at Γ in which Sn carries most of the motion, in S1: 1.85 THz (62 cm⁻¹). By kinetic energy it is 62% Sn and 34% As. The arrows give the atoms' displacements, much enlarged and seen along two edges of the cell. Those under 15% of the largest are left out.

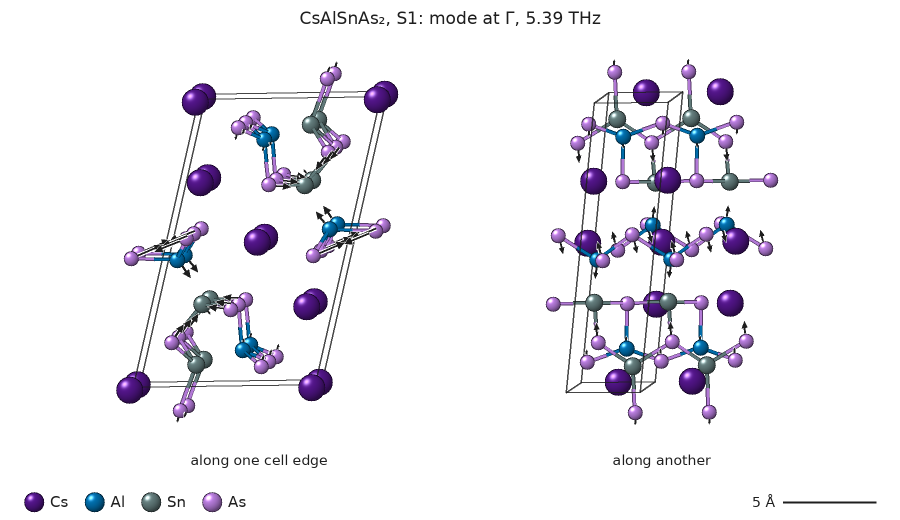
The mode at Γ in which As carries most of the motion, in S1: 5.39 THz (180 cm⁻¹). By kinetic energy it is 89% As. The arrows give the atoms' displacements, much enlarged and seen along two edges of the cell. Those under 15% of the largest are left out.

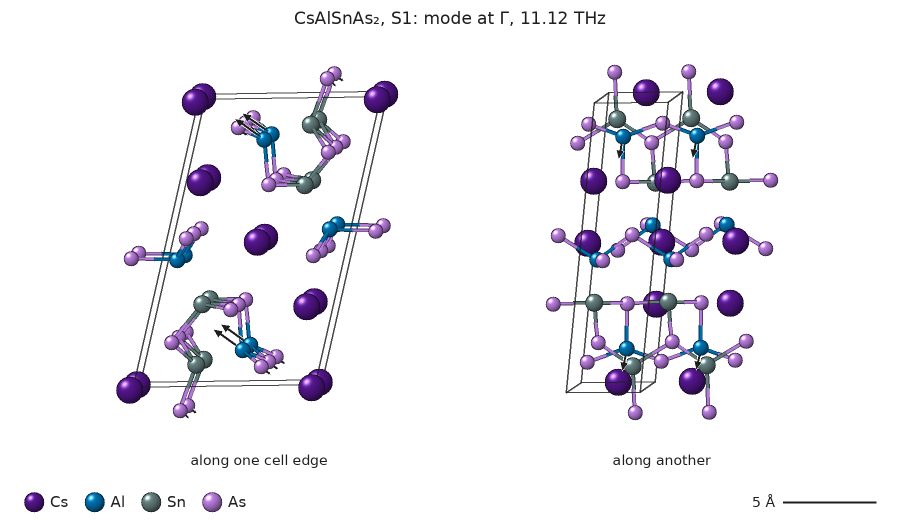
The highest mode at Γ, in S1: 11.12 THz (371 cm⁻¹). By kinetic energy it is 87% Al and 11% As. The arrows give the atoms' displacements, much enlarged and seen along two edges of the cell. Those under 15% of the largest are left out.

## S3, at +2.1 meV/atom

Harmonic phonons, in a supercell of 60 atoms: the mean frequency is 4.67 THz and the highest 11.06 THz.
At Γ, in THz: 0.00 0.00 0.00 0.60 0.88 0.97 1.20 1.20 1.24 1.40 1.52 1.61 1.65 1.86 1.90 1.91 1.95 1.96 2.11 2.13 2.37 2.41 2.61 2.64 2.69 2.72 2.81 3.00 3.28 3.50 3.54 3.70 4.11 4.43 4.64 5.32 5.43 5.73 5.84 5.85 5.93 5.95 5.96 5.97 6.32 6.33 6.62 6.69 8.56 8.92 9.25 9.49 9.61 9.63 9.72 9.80 10.30 10.79 10.89 11.06
At the few wave vectors tested for instability, no mode lies below 0.3i THz.
The zero-point energy is 29.0 meV/atom. The vibrational free energy is -38.4 meV/atom at 300 K and -377.4 at 900 K, with entropies of 4.68 and 7.89 k per atom.

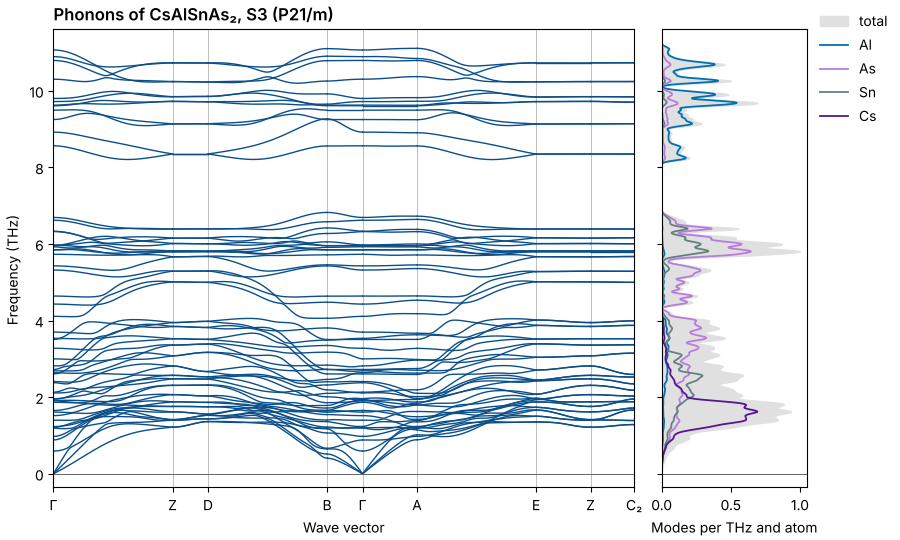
The phonon dispersion of S3, at +2.1 meV/atom, and its density of states by element, from finite displacements in a supercell of 320 atoms in the learned potential, with no splitting of longitudinal and transverse optical modes at Γ. No branch is imaginary. The top tenth of the frequency range, which ends near 11.2 THz, is 83% Al by kinetic energy, and the lowest 15% of the modes are 65% Cs and 18% As.

## S15, at +3.7 meV/atom

Harmonic phonons, in a supercell of 60 atoms: the mean frequency is 4.66 THz and the highest 11.40 THz.
At Γ, in THz: 0.00 0.00 0.00 0.92 1.00 1.04 1.07 1.15 1.24 1.35 1.35 1.46 1.60 1.65 1.71 1.80 1.86 2.13 2.18 2.20 2.34 2.36 2.37 2.46 2.58 2.64 2.86 3.05 3.23 3.33 3.53 3.70 4.07 4.26 4.43 5.57 5.65 5.80 5.83 5.94 5.97 5.98 5.99 6.11 6.35 6.46 6.59 6.71 8.76 8.94 9.26 9.27 9.45 9.46 9.50 9.58 10.63 10.83 10.92 11.40
At the few wave vectors tested for instability, no mode lies below 0.3i THz.
The zero-point energy is 28.9 meV/atom. The vibrational free energy is -39.4 meV/atom at 300 K and -380.5 at 900 K, with entropies of 4.72 and 7.93 k per atom.

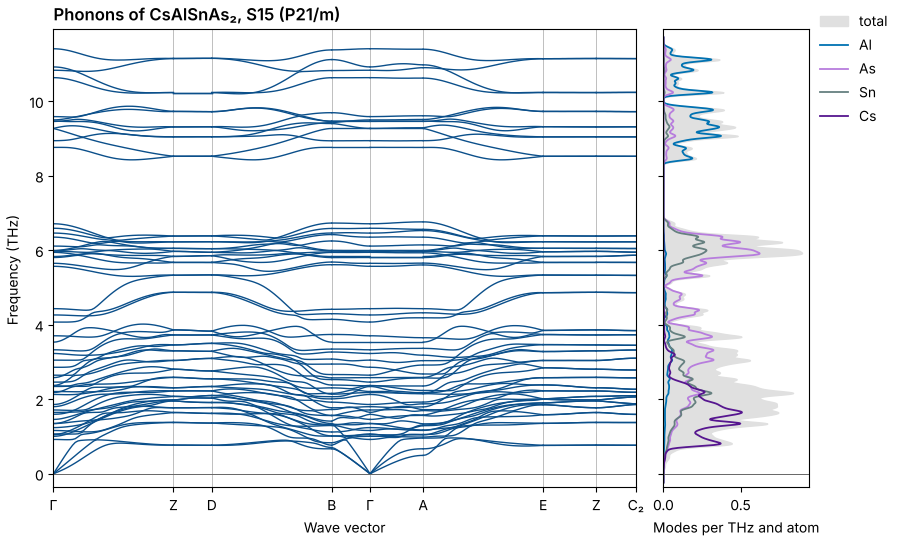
The phonon dispersion of S15, at +3.7 meV/atom, and its density of states by element, from finite displacements in a supercell of 320 atoms in the learned potential, with no splitting of longitudinal and transverse optical modes at Γ. No branch is imaginary. The top tenth of the frequency range, which ends near 11.5 THz, is 85% Al by kinetic energy, and the lowest 15% of the modes are 69% Cs and 15% As.
